# Piezoelectricity, polarisation and second harmonics: BeXe5Cl12, polymorph S42

The nominal charges in BeXe5Cl12 are Be +2, Xe +2 and Cl -1.

## Strained cells

The point group 1 has no inversion centre, so a strain can polarise the crystal. The relaxed cell was strained in each of the six ways, in both senses, with the atoms held at their fractional places. Each cell gave its polarisation as a Berry phase, its stress and its forces, in r²SCAN+rVV10 in our DFT code, on a mesh of 5×2×2 k-points. Shears are engineering strains, and a positive stress is a tension. The phases are along the cell's three vectors, in cycles, and only their changes mean anything. For each cell our DFT code printed the axis, the mesh, and the electronic, ionic and total phases, and returned the stress in GPa, as xx, yy, zz, yz, xz and xy, and the forces in eV/Å:

```
strain xx +1%
b1 5×2×2 0.13039318 133.87287564 134.00326881
b2 5×2×2 -0.58196329 126.56894502 125.98698174
b3 5×2×2 -0.95455376 133.96379796 133.00924421
stress 0.4205 0.1991 0.1619 -0.0511 -0.0394 0.0146
Be1 -0.00012 -0.00084 0.00074
Be2 -0.00206 -0.00053 -0.00115
Cl1 0.00004 0.08918 0.01399
Cl2 0.00339 0.01334 -0.08376
Cl3 0.00218 -0.01462 0.08539
Cl4 0.00253 -0.08643 -0.01489
Cl5 -0.11525 0.09906 0.06495
Cl6 0.11521 -0.08895 -0.06893
Cl7 -0.08149 0.03775 -0.06148
Cl8 0.07468 -0.04458 0.06063
Cl9 0.13235 -0.08549 -0.09061
Cl10 -0.16540 -0.10856 0.05369
Cl11 0.14706 0.09114 -0.08692
Cl12 -0.05059 -0.06057 0.04180
Cl13 0.04419 0.06699 -0.04118
Cl14 -0.15492 -0.09178 0.09057
Cl15 0.17724 0.11822 -0.05844
Cl16 -0.13471 0.08338 0.09115
Cl17 -0.17588 0.10712 -0.04856
Cl18 0.18891 -0.11948 0.05565
Cl19 0.12462 0.08356 -0.07203
Cl20 -0.12517 -0.09410 0.08046
Cl21 0.06034 0.06720 -0.04063
Cl22 -0.08159 -0.05653 0.03206
Cl23 -0.18717 0.00382 -0.13217
Cl24 0.18779 -0.00471 0.13242
Xe1 -0.00204 -0.00433 -0.00598
Xe2 -0.00003 0.00150 -0.00045
Xe3 0.00130 0.00198 -0.00047
Xe4 0.00783 -0.00696 -0.00204
Xe5 0.00333 -0.00251 -0.00345
Xe6 -0.00001 0.00069 -0.00362
Xe7 0.00651 0.01115 -0.00724
Xe8 0.00431 -0.00226 0.00523
Xe9 0.00068 -0.00130 0.00552
Xe10 -0.00805 -0.00156 0.00972

strain xx -1%
b1 5×2×2 0.12998816 133.87287564 134.00286379
b2 5×2×2 -0.58225856 126.56894502 125.98668646
b3 5×2×2 -0.95451591 133.96379796 133.00928205
stress -0.4397 -0.2142 -0.1744 0.0545 0.0409 -0.0140
Be1 0.00040 0.00032 -0.00058
Be2 0.00190 0.00027 0.00136
Cl1 -0.00017 -0.09319 -0.01424
Cl2 -0.00320 -0.01374 0.08790
Cl3 -0.00211 0.01503 -0.08961
Cl4 -0.00250 0.09143 0.01537
Cl5 0.11883 -0.10412 -0.06865
Cl6 -0.11780 0.09397 0.07276
Cl7 0.08344 -0.03824 0.06308
Cl8 -0.07653 0.04527 -0.06092
Cl9 -0.13633 0.09028 0.09586
Cl10 0.17224 0.11579 -0.05792
Cl11 -0.15076 -0.09596 0.09187
Cl12 0.04994 0.06024 -0.04199
Cl13 -0.04365 -0.06669 0.04115
Cl14 0.16011 0.09682 -0.09675
Cl15 -0.18540 -0.12583 0.06315
Cl16 0.13830 -0.08738 -0.09594
Cl17 0.18336 -0.11466 0.04960
Cl18 -0.19774 0.12857 -0.05875
Cl19 -0.12763 -0.08726 0.07596
Cl20 0.12824 0.09821 -0.08460
Cl21 -0.06165 -0.06803 0.04173
Cl22 0.08328 0.05609 -0.03198
Cl23 0.19634 -0.00457 0.14104
Cl24 -0.19693 0.00493 -0.14143
Xe1 0.00239 0.00481 0.00695
Xe2 0.00006 -0.00177 0.00011
Xe3 -0.00120 -0.00233 0.00067
Xe4 -0.00839 0.00704 0.00185
Xe5 -0.00295 0.00252 0.00344
Xe6 0.00020 -0.00049 0.00368
Xe7 -0.00650 -0.01162 0.00776
Xe8 -0.00460 0.00176 -0.00562
Xe9 -0.00074 0.00100 -0.00596
Xe10 0.00776 0.00155 -0.01036

strain yy +1%
b1 5×2×2 0.12939543 133.87287564 134.00227107
b2 5×2×2 -0.58210904 126.56894502 125.98683598
b3 5×2×2 -0.95451597 133.96379796 133.00928199
stress 0.2009 0.2748 0.0946 -0.0375 -0.0562 0.0320
Be1 0.05996 -0.00481 0.00163
Be2 -0.06044 -0.00084 0.00131
Cl1 -0.00034 0.20546 0.02799
Cl2 -0.00131 -0.00158 -0.00819
Cl3 0.00023 -0.00298 0.00746
Cl4 0.00173 -0.19122 -0.02936
Cl5 -0.07705 0.07767 0.03935
Cl6 0.08328 -0.07768 -0.04472
Cl7 -0.05166 0.05490 -0.06257
Cl8 0.05210 -0.05606 0.06694
Cl9 0.05839 -0.04034 -0.04254
Cl10 -0.07760 -0.05285 0.02356
Cl11 0.05958 0.03825 -0.03321
Cl12 -0.10254 -0.15341 0.08582
Cl13 0.09893 0.15960 -0.08804
Cl14 -0.05548 -0.04435 0.03226
Cl15 0.07966 0.05958 -0.02583
Cl16 -0.05816 0.04367 0.04027
Cl17 -0.07258 0.04285 -0.01969
Cl18 0.07309 -0.04967 0.02177
Cl19 0.06924 0.06289 -0.04129
Cl20 -0.07277 -0.05861 0.04738
Cl21 0.09422 0.13086 -0.07677
Cl22 -0.10205 -0.13493 0.07515
Cl23 0.00085 0.00551 -0.00227
Cl24 -0.00026 -0.00191 0.00127
Xe1 -0.00035 -0.00336 0.00184
Xe2 0.00005 -0.00088 0.00092
Xe3 -0.00255 0.00139 0.00034
Xe4 0.00410 -0.00118 0.00171
Xe5 0.00218 -0.00082 -0.00105
Xe6 -0.00280 -0.00265 -0.00260
Xe7 0.00317 -0.00067 -0.00017
Xe8 -0.00126 -0.00469 0.00142
Xe9 0.00086 0.00231 0.00009
Xe10 -0.00240 0.00055 -0.00019

strain yy -1%
b1 5×2×2 0.13102987 133.87287564 134.00390551
b2 5×2×2 -0.58212398 126.56894502 125.98682104
b3 5×2×2 -0.95455178 133.96379796 133.00924618
stress -0.2124 -0.2913 -0.1005 0.0381 0.0601 -0.0330
Be1 -0.06584 0.00464 -0.00161
Be2 0.06651 0.00038 -0.00122
Cl1 0.00040 -0.21553 -0.02974
Cl2 0.00155 0.00310 0.00746
Cl3 0.00005 0.00193 -0.00675
Cl4 -0.00202 0.20127 0.03131
Cl5 0.07943 -0.07876 -0.04049
Cl6 -0.08502 0.08015 0.04615
Cl7 0.05240 -0.05598 0.06402
Cl8 -0.05350 0.05640 -0.06775
Cl9 -0.05885 0.04004 0.04352
Cl10 0.07833 0.05290 -0.02459
Cl11 -0.05856 -0.03739 0.03344
Cl12 0.10810 0.15887 -0.09048
Cl13 -0.10445 -0.16462 0.09269
Cl14 0.05483 0.04438 -0.03306
Cl15 -0.08086 -0.05933 0.02700
Cl16 0.05789 -0.04351 -0.04035
Cl17 0.07213 -0.04229 0.01778
Cl18 -0.07275 0.04963 -0.02142
Cl19 -0.06970 -0.06354 0.04237
Cl20 0.07355 0.05774 -0.04794
Cl21 -0.10001 -0.13421 0.08086
Cl22 0.10706 0.13894 -0.07896
Cl23 -0.00114 -0.00690 0.00145
Cl24 0.00066 0.00182 -0.00067
Xe1 0.00066 0.00373 -0.00164
Xe2 -0.00002 0.00107 -0.00139
Xe3 0.00295 -0.00178 -0.00017
Xe4 -0.00478 0.00024 -0.00231
Xe5 -0.00176 0.00107 0.00071
Xe6 0.00332 0.00328 0.00259
Xe7 -0.00283 0.00213 -0.00022
Xe8 0.00148 0.00417 -0.00140
Xe9 -0.00103 -0.00327 0.00004
Xe10 0.00184 -0.00078 0.00076

strain zz +1%
b1 5×2×2 0.13040750 133.87287564 134.00328313
b2 5×2×2 -0.58206594 126.56894502 125.98687908
b3 5×2×2 -0.95466362 133.96379796 133.00913434
stress 0.1639 0.0953 0.2218 -0.0344 -0.0033 0.0020
Be1 -0.06193 0.00254 0.00037
Be2 0.06153 0.00296 -0.00208
Cl1 0.00098 0.00863 0.00719
Cl2 -0.00050 0.02458 -0.19668
Cl3 0.00197 -0.02810 0.20541
Cl4 0.00065 -0.01011 -0.01131
Cl5 -0.03937 0.03654 0.02169
Cl6 0.03910 -0.03215 -0.02656
Cl7 -0.08265 0.07898 -0.10371
Cl8 0.08398 -0.08187 0.10190
Cl9 0.06609 -0.04150 -0.04777
Cl10 -0.02444 -0.01287 0.00710
Cl11 0.05813 0.03252 -0.02925
Cl12 -0.03257 -0.04990 0.03429
Cl13 0.03229 0.04954 -0.02587
Cl14 -0.05381 -0.03075 0.03094
Cl15 0.01908 0.01538 -0.00411
Cl16 -0.06638 0.04163 0.05106
Cl17 -0.01784 0.01196 -0.00549
Cl18 0.01521 -0.01387 0.00474
Cl19 0.04957 0.03862 -0.04310
Cl20 -0.05393 -0.03973 0.03464
Cl21 0.03459 0.04601 -0.01602
Cl22 -0.03364 -0.04477 0.01733
Cl23 -0.09843 -0.00296 -0.08026
Cl24 0.09861 0.00120 0.07952
Xe1 -0.00044 0.00245 0.00041
Xe2 0.00001 -0.00029 -0.00043
Xe3 -0.00017 -0.00129 0.00265
Xe4 0.00117 -0.00413 -0.00156
Xe5 0.00239 -0.00032 -0.00480
Xe6 0.00232 0.00020 0.00730
Xe7 0.00452 0.00198 -0.00265
Xe8 0.00147 -0.00041 0.00045
Xe9 -0.00139 -0.00133 -0.00588
Xe10 -0.00619 0.00066 0.00056

strain zz -1%
b1 5×2×2 0.12997063 133.87287564 134.00284626
b2 5×2×2 -0.58216285 126.56894502 125.98678217
b3 5×2×2 -0.95439889 133.96379796 133.00939907
stress -0.1723 -0.0997 -0.2378 0.0348 0.0020 -0.0006
Be1 0.06857 -0.00314 -0.00040
Be2 -0.06800 -0.00345 0.00237
Cl1 -0.00116 -0.00724 -0.00660
Cl2 0.00088 -0.02635 0.20676
Cl3 -0.00185 0.03006 -0.21575
Cl4 -0.00075 0.00992 0.01138
Cl5 0.04001 -0.03709 -0.02171
Cl6 -0.03868 0.03301 0.02662
Cl7 0.08610 -0.08293 0.10570
Cl8 -0.08799 0.08558 -0.10294
Cl9 -0.06692 0.04225 0.04817
Cl10 0.02393 0.01231 -0.00784
Cl11 -0.05704 -0.03216 0.02861
Cl12 0.03180 0.04954 -0.03354
Cl13 -0.03224 -0.04833 0.02380
Cl14 0.05321 0.03034 -0.03088
Cl15 -0.01836 -0.01446 0.00417
Cl16 0.06672 -0.04177 -0.05104
Cl17 0.01614 -0.01149 0.00345
Cl18 -0.01337 0.01373 -0.00381
Cl19 -0.04909 -0.03879 0.04430
Cl20 0.05419 0.03901 -0.03439
Cl21 -0.03562 -0.04573 0.01472
Cl22 0.03346 0.04422 -0.01555
Cl23 0.10121 0.00298 0.08035
Cl24 -0.10141 -0.00172 -0.07969
Xe1 0.00052 -0.00255 -0.00059
Xe2 -0.00002 0.00014 -0.00009
Xe3 0.00017 0.00134 -0.00271
Xe4 -0.00148 0.00404 0.00165
Xe5 -0.00215 -0.00009 0.00502
Xe6 -0.00241 0.00016 -0.00854
Xe7 -0.00439 -0.00145 0.00264
Xe8 -0.00165 -0.00009 -0.00024
Xe9 0.00144 0.00106 0.00692
Xe10 0.00625 -0.00088 -0.00033

strain yz +2%
b1 5×2×2 0.12996381 133.87287564 134.00283945
b2 5×2×2 -0.58174481 126.56894502 125.98720022
b3 5×2×2 -0.95480017 133.96379796 133.00899779
stress -0.1144 -0.0817 -0.0727 0.2234 0.0059 -0.1207
Be1 0.04061 0.00144 0.00143
Be2 -0.04084 -0.00033 0.00325
Cl1 -0.00135 0.06016 0.03693
Cl2 -0.00346 -0.03015 0.05296
Cl3 -0.00260 0.03233 -0.05826
Cl4 -0.00432 -0.06154 -0.03393
Cl5 -0.12369 0.08266 0.07971
Cl6 0.11936 -0.09431 -0.07135
Cl7 0.15152 -0.13265 0.16746
Cl8 -0.14944 0.14253 -0.17204
Cl9 0.13022 -0.08647 -0.08421
Cl10 0.08778 0.05006 -0.03000
Cl11 -0.12543 -0.06807 0.06709
Cl12 0.11555 0.18673 -0.09984
Cl13 -0.13222 -0.18981 0.10245
Cl14 0.12569 0.06277 -0.06627
Cl15 -0.08671 -0.05184 0.03600
Cl16 -0.12477 0.07964 0.08565
Cl17 0.07673 -0.03790 0.03259
Cl18 -0.07167 0.04415 -0.03622
Cl19 -0.12673 -0.08770 0.08929
Cl20 0.13345 0.09830 -0.09067
Cl21 -0.11504 -0.15689 0.09291
Cl22 0.12818 0.15249 -0.09721
Cl23 0.00325 -0.01262 -0.00338
Cl24 -0.00413 0.01227 0.00124
Xe1 -0.00673 0.00362 0.00517
Xe2 -0.00315 0.00186 0.00003
Xe3 0.00524 0.00041 -0.00261
Xe4 0.00788 0.00375 -0.00919
Xe5 0.00393 -0.00179 -0.00091
Xe6 0.00489 -0.00492 -0.00016
Xe7 -0.00526 -0.00038 0.00243
Xe8 -0.00256 0.00329 -0.00061
Xe9 -0.00312 0.00044 -0.00143
Xe10 -0.00108 -0.00152 0.00167

strain yz -2%
b1 5×2×2 0.13038676 133.87287564 134.00326239
b2 5×2×2 -0.58246727 126.56894502 125.98647775
b3 5×2×2 -0.95427967 133.96379796 133.00951829
stress 0.0968 0.0696 0.0656 -0.2226 -0.0033 0.1198
Be1 -0.04040 -0.00194 -0.00126
Be2 0.04072 0.00005 -0.00305
Cl1 0.00140 -0.05890 -0.03506
Cl2 0.00420 0.03093 -0.05487
Cl3 0.00260 -0.03335 0.05988
Cl4 0.00432 0.06110 0.03256
Cl5 0.12877 -0.08691 -0.08082
Cl6 -0.12468 0.09868 0.07324
Cl7 -0.14172 0.12597 -0.15655
Cl8 0.13894 -0.13549 0.16250
Cl9 -0.13565 0.08862 0.08700
Cl10 -0.08763 -0.04976 0.03032
Cl11 0.12294 0.06706 -0.06625
Cl12 -0.10827 -0.17810 0.09758
Cl13 0.12452 0.18041 -0.09930
Cl14 -0.12305 -0.06168 0.06427
Cl15 0.08612 0.05084 -0.03656
Cl16 0.12963 -0.08128 -0.08833
Cl17 -0.07806 0.03807 -0.03595
Cl18 0.07305 -0.04265 0.03868
Cl19 0.12097 0.08462 -0.08726
Cl20 -0.12747 -0.09580 0.08852
Cl21 0.10757 0.15012 -0.09118
Cl22 -0.12050 -0.14521 0.09497
Cl23 -0.00558 0.01330 0.00263
Cl24 0.00620 -0.01215 -0.00067
Xe1 0.00746 -0.00376 -0.00436
Xe2 0.00319 -0.00224 -0.00024
Xe3 -0.00425 -0.00072 0.00280
Xe4 -0.00833 -0.00356 0.00798
Xe5 -0.00388 0.00118 0.00064
Xe6 -0.00431 0.00487 -0.00001
Xe7 0.00441 0.00018 -0.00202
Xe8 0.00226 -0.00326 0.00013
Xe9 0.00332 -0.00033 0.00171
Xe10 0.00118 0.00111 -0.00165

strain xz +2%
b1 5×2×2 0.13036945 133.87287564 134.00324509
b2 5×2×2 -0.58286231 126.56894502 125.98608271
b3 5×2×2 -0.95418298 133.96379796 133.00961498
stress -0.0948 -0.1255 -0.0141 0.0059 0.3663 -0.1087
Be1 0.00673 0.03075 -0.09823
Be2 -0.01075 -0.03199 0.09978
Cl1 0.02778 -0.00081 0.00248
Cl2 -0.18036 -0.00419 0.00409
Cl3 0.18870 -0.00213 -0.00637
Cl4 -0.03074 -0.00183 0.00371
Cl5 0.13690 -0.12638 -0.08361
Cl6 -0.14240 0.12111 0.08296
Cl7 -0.12381 0.15290 -0.17303
Cl8 0.12807 -0.15008 0.17805
Cl9 -0.19234 0.13904 0.13934
Cl10 0.10894 0.07938 -0.05067
Cl11 -0.17868 -0.12051 0.11061
Cl12 0.08571 0.11272 -0.06661
Cl13 -0.08151 -0.12852 0.06796
Cl14 0.18242 0.12565 -0.11156
Cl15 -0.11988 -0.08429 0.04552
Cl16 0.19033 -0.13214 -0.13894
Cl17 -0.09386 0.06759 -0.04587
Cl18 0.11173 -0.06732 0.04406
Cl19 -0.15629 -0.12679 0.11329
Cl20 0.17361 0.13521 -0.12226
Cl21 -0.08746 -0.12290 0.07813
Cl22 0.06334 0.13619 -0.07940
Cl23 -0.27135 0.00084 -0.20101
Cl24 0.27035 -0.00506 0.20276
Xe1 -0.01326 -0.00647 0.00224
Xe2 -0.00043 -0.00306 0.00042
Xe3 -0.00261 0.00625 -0.00053
Xe4 -0.00285 0.00719 0.00076
Xe5 -0.00696 0.00371 0.00358
Xe6 -0.00663 0.00499 0.00434
Xe7 -0.01692 -0.00159 0.00877
Xe8 0.01182 -0.00152 0.00141
Xe9 0.01119 -0.00317 -0.00305
Xe10 0.02148 -0.00279 -0.01312

strain xz -2%
b1 5×2×2 0.13004176 133.87287564 134.00291739
b2 5×2×2 -0.58136186 126.56894502 125.98758316
b3 5×2×2 -0.95489046 133.96379796 133.00890750
stress 0.0658 0.1071 -0.0034 -0.0034 -0.3676 0.1092
Be1 0.01069 -0.03157 0.09854
Be2 -0.00655 0.03144 -0.09939
Cl1 -0.02773 -0.00050 -0.00242
Cl2 0.18026 0.00273 0.01463
Cl3 -0.18902 0.00438 -0.01350
Cl4 0.03069 0.00469 -0.00309
Cl5 -0.13059 0.11926 0.08208
Cl6 0.13688 -0.11408 -0.08009
Cl7 0.13197 -0.16359 0.18420
Cl8 -0.13691 0.15980 -0.18749
Cl9 0.18009 -0.12958 -0.13348
Cl10 -0.10555 -0.07730 0.05169
Cl11 0.16934 0.11390 -0.10744
Cl12 -0.08406 -0.11047 0.06569
Cl13 0.08031 0.12550 -0.06762
Cl14 -0.17168 -0.11860 0.10711
Cl15 0.11622 0.08259 -0.04658
Cl16 -0.17816 0.12279 0.13245
Cl17 0.09498 -0.06890 0.04219
Cl18 -0.11285 0.06920 -0.04114
Cl19 0.14733 0.11964 -0.10931
Cl20 -0.16465 -0.12719 0.11934
Cl21 0.08383 0.11971 -0.07790
Cl22 -0.05978 -0.13235 0.07887
Cl23 0.29899 -0.00257 0.21798
Cl24 -0.29776 0.00518 -0.21966
Xe1 0.01385 0.00684 -0.00037
Xe2 0.00049 0.00292 -0.00031
Xe3 0.00291 -0.00649 0.00007
Xe4 0.00172 -0.00791 -0.00231
Xe5 0.00674 -0.00251 -0.00345
Xe6 0.00657 -0.00514 -0.00430
Xe7 0.01609 0.00104 -0.00825
Xe8 -0.01266 0.00085 -0.00226
Xe9 -0.01110 0.00285 0.00220
Xe10 -0.02091 0.00345 0.01331

strain xy +2%
b1 5×2×2 0.12918399 133.87287564 134.00205962
b2 5×2×2 -0.58229373 126.56894502 125.98665130
b3 5×2×2 -0.95463158 133.96379796 133.00916639
stress 0.0115 0.0527 -0.0069 -0.1179 -0.1044 0.4410
Be1 -0.00853 0.09610 0.03156
Be2 0.00467 -0.09699 -0.03451
Cl1 0.19436 -0.00974 -0.00310
Cl2 0.02794 -0.00336 -0.00188
Cl3 -0.03128 -0.00016 -0.00271
Cl4 -0.18530 0.01143 -0.00310
Cl5 0.21653 -0.16918 -0.13211
Cl6 -0.19635 0.18376 0.13020
Cl7 0.09062 -0.12080 0.16037
Cl8 -0.10335 0.12086 -0.15778
Cl9 -0.18220 0.12347 0.13925
Cl10 -0.21203 -0.14465 0.07613
Cl11 0.17744 0.11192 -0.11216
Cl12 -0.12070 -0.20826 0.10482
Cl13 0.13438 0.20182 -0.12461
Cl14 -0.18012 -0.10806 0.12158
Cl15 0.23171 0.15602 -0.08118
Cl16 0.18026 -0.12075 -0.13372
Cl17 0.22279 -0.13504 0.06803
Cl18 -0.25471 0.14714 -0.07094
Cl19 0.16942 0.14290 -0.11883
Cl20 -0.18850 -0.14866 0.12526
Cl21 0.13097 0.18638 -0.10668
Cl22 -0.10912 -0.21325 0.13013
Cl23 0.00714 -0.01146 0.00143
Cl24 -0.00747 0.01251 -0.00232
Xe1 -0.01008 0.00043 -0.00641
Xe2 0.00287 -0.00040 -0.00336
Xe3 0.00769 -0.00925 0.00558
Xe4 -0.01485 0.00937 0.00812
Xe5 -0.00597 0.00295 0.00340
Xe6 0.00153 -0.00750 0.00430
Xe7 0.02249 0.00546 -0.00425
Xe8 -0.00574 -0.00472 -0.00241
Xe9 -0.00176 0.00218 -0.00411
Xe10 -0.00476 -0.00245 -0.00402

strain xy -2%
b1 5×2×2 0.13120961 133.87287564 134.00408525
b2 5×2×2 -0.58200775 126.56894502 125.98693727
b3 5×2×2 -0.95440054 133.96379796 133.00939742
stress -0.0456 -0.0773 -0.0121 0.1227 0.1136 -0.4423
Be1 -0.00805 -0.09605 -0.03163
Be2 0.01230 0.09698 0.03464
Cl1 -0.19445 -0.01011 0.00088
Cl2 -0.02778 0.00209 0.00331
Cl3 0.03122 0.00095 0.00183
Cl4 0.18464 0.00786 0.00594
Cl5 -0.20058 0.15750 0.12103
Cl6 0.18173 -0.17307 -0.11926
Cl7 -0.08455 0.11768 -0.15341
Cl8 0.09828 -0.11645 0.15073
Cl9 0.17193 -0.11822 -0.12948
Cl10 0.23046 0.15367 -0.08352
Cl11 -0.18826 -0.11648 0.12046
Cl12 0.12737 0.22054 -0.11391
Cl13 -0.14073 -0.21462 0.13342
Cl14 0.19181 0.11242 -0.13049
Cl15 -0.25184 -0.16620 0.08966
Cl16 -0.17059 0.11717 0.12547
Cl17 -0.20481 0.12717 -0.06495
Cl18 0.23576 -0.13697 0.06524
Cl19 -0.18179 -0.15016 0.12836
Cl20 0.20128 0.15573 -0.13632
Cl21 -0.14126 -0.20074 0.11816
Cl22 0.12051 0.22637 -0.13909
Cl23 -0.00902 0.01215 -0.00427
Cl24 0.00912 -0.01223 0.00493
Xe1 0.01040 0.00062 0.00717
Xe2 -0.00283 -0.00034 0.00271
Xe3 -0.00743 0.00863 -0.00509
Xe4 0.01279 -0.00796 -0.00751
Xe5 0.00599 -0.00416 -0.00339
Xe6 -0.00084 0.00755 -0.00374
Xe7 -0.02320 -0.00673 0.00536
Xe8 0.00532 0.00518 0.00157
Xe9 0.00132 -0.00203 0.00331
Xe10 0.00577 0.00227 0.00185
```

A change of one cycle is a polarisation of one electron's charge times that vector over the volume. For the strain xz the phases change by 0.00033, -0.00150, 0.00071 over 4%. Multiplying by the unstrained vectors, dividing by 1278.35 Å³ and by the strain, and taking 1 e/Å² as 16.022 C/m² gives 0.001, -0.006, 0.004 C/m² along x, y and z. Here and below a 3×6 matrix has the polarisation along x, y and z as rows and the strains xx, yy, zz, yz, xz and xy as columns. With the atoms held, and averaged over the symmetry, the piezoelectric tensor e in C/m² is:

```
 0.001  -0.005   0.001  -0.001   0.001  -0.003
 0.003   0.000   0.000   0.003  -0.006  -0.002
 0.000   0.000  -0.003  -0.003   0.004  -0.001
```

Real atoms don't stay put. The strain's forces on them, Λ, shift them by Φ⁻¹Λ, where Φ is the force constants, and the Born charges turn those shifts into a polarisation. The shifts, in Å for a strain of 1, are the following for one atom of each site, along x, y and z:

| Site | xx | yy | zz | yz | xz | xy |
| --- | --- | --- | --- | --- | --- | --- |
| Be1 | 1.49 -0.52 -0.29 | -0.86 1.02 -0.03 | 0.82 -0.86 1.00 | -1.08 0.45 -0.21 | -0.08 -1.00 0.76 | -0.26 0.06 -0.76 |
| Be2 | 1.53 -0.59 -0.25 | -0.86 1.03 -0.07 | 0.80 -0.86 0.90 | -1.09 0.44 -0.22 | -0.12 -1.05 0.92 | -0.36 -0.03 -0.86 |
| Cl1 | 1.47 0.04 0.01 | -0.88 2.65 -0.67 | 0.81 -0.87 1.06 | -1.07 0.62 0.23 | 0.14 -1.02 0.74 | 1.16 -0.05 -0.47 |
| Cl2 | 1.55 -0.33 -0.86 | -0.90 0.15 -0.22 | 0.76 -0.78 -0.47 | -1.06 -0.20 -0.06 | -1.52 -0.97 0.83 | -0.13 0.17 -0.76 |
| Cl3 | 1.46 -0.93 0.25 | -0.85 1.52 -0.01 | 0.87 -0.89 2.49 | -1.05 1.05 -0.33 | 1.29 -0.94 0.87 | -0.50 -0.16 -0.79 |
| Cl4 | 1.54 -1.09 -0.78 | -0.86 -0.53 0.46 | 0.83 -0.83 0.60 | -1.09 0.24 -0.49 | -0.35 -1.05 0.92 | -1.77 0.07 -1.06 |
| Cl5 | 1.75 1.07 0.32 | -0.23 -0.14 -0.51 | -0.02 0.89 -1.09 | -0.09 -0.80 1.06 | -0.36 -0.12 -1.41 | 0.59 -0.68 0.66 |
| Cl6 | 2.53 0.77 -0.23 | 0.31 -1.38 0.38 | -0.54 -0.01 -1.41 | 0.80 -0.02 0.05 | -0.77 -0.06 -0.66 | 0.45 0.59 0.65 |
| Cl7 | -4.02 -3.76 -2.31 | 1.14 0.11 0.28 | -0.60 0.09 0.24 | 0.48 -0.01 -0.37 | 1.07 3.76 0.93 | -1.39 0.47 1.67 |
| Cl8 | 1.39 2.88 -0.65 | 0.75 -0.77 0.72 | -0.05 -0.94 0.25 | -0.03 1.72 0.38 | -0.69 -2.03 -1.10 | 0.23 -1.58 -2.16 |
| Cl9 | 0.26 -1.47 0.06 | 0.08 -0.20 -1.84 | 0.12 1.10 -0.33 | 1.21 0.09 0.16 | 0.05 1.26 -0.01 | -0.19 2.89 2.48 |
| Cl10 | -3.43 0.51 -2.10 | 0.86 -0.16 -0.01 | -0.99 0.10 0.79 | 0.56 0.08 0.01 | 0.93 0.63 -0.34 | -0.32 0.24 1.32 |
| Cl11 | -1.93 0.83 1.49 | 1.24 -0.39 -0.02 | 0.68 -0.44 -0.33 | -0.86 0.41 0.66 | 0.64 -0.35 -0.88 | -0.83 -0.74 -0.47 |
| Cl12 | -0.16 0.98 0.12 | -1.03 -0.08 0.00 | -0.27 0.11 1.50 | 0.04 -0.87 -0.68 | 0.02 -0.31 0.43 | 0.87 -1.65 -0.63 |
| Cl13 | 0.69 0.11 -1.61 | -0.41 0.90 -0.30 | 0.56 -0.07 1.22 | -1.90 -0.06 0.15 | 0.65 -1.07 0.75 | 0.14 -0.68 -1.55 |
| Cl14 | -0.32 -1.70 4.08 | 1.03 -1.09 -0.02 | -0.88 0.24 -1.29 | 0.97 -1.20 0.99 | -0.34 2.11 -1.50 | -0.90 -0.07 1.74 |
| Cl15 | -3.12 2.73 -1.29 | 0.67 1.03 -0.50 | -0.75 0.27 1.22 | 0.05 0.62 0.77 | 1.52 -1.00 -0.40 | 1.19 -0.58 0.91 |
| Cl16 | 0.42 -1.23 2.17 | 1.26 1.44 -0.71 | -1.32 0.21 -0.52 | -0.03 0.31 -0.82 | -0.68 -0.57 -0.84 | -1.73 1.50 0.12 |
| Cl17 | -2.83 -0.06 0.12 | -0.23 -0.57 0.83 | -0.48 0.95 -0.06 | 0.76 0.03 0.95 | 0.58 0.67 -0.81 | 1.29 -1.05 0.71 |
| Cl18 | -2.51 -2.40 -0.67 | 0.19 -1.03 0.81 | -0.73 0.34 -0.06 | 0.50 -0.33 -0.21 | 0.62 0.83 1.08 | 0.67 -0.11 1.66 |
| Cl19 | 2.44 0.11 -0.75 | -0.26 0.92 0.47 | 0.93 -0.39 -1.00 | 0.07 0.21 0.66 | -0.04 -0.44 0.36 | -0.61 1.03 -0.38 |
| Cl20 | 1.51 -0.07 -0.19 | -0.24 -0.45 0.24 | 0.50 -0.31 -0.58 | 0.17 0.32 -0.25 | 0.22 -0.51 -0.75 | -0.98 0.47 0.08 |
| Cl21 | 0.15 1.89 0.66 | -0.13 -0.30 -0.21 | -0.07 1.24 -0.16 | 0.71 -1.42 -0.01 | -0.16 0.53 -0.18 | 0.81 -1.50 0.22 |
| Cl22 | -4.00 3.34 -1.15 | -0.07 -1.33 0.71 | -0.57 0.63 -1.12 | 0.83 -0.83 -0.30 | -0.48 1.03 -0.95 | 2.17 -2.75 1.89 |
| Cl23 | 1.29 1.21 -0.28 | 0.63 1.97 -0.42 | -0.66 -1.77 -0.90 | -0.66 -2.36 -0.66 | -2.70 -0.73 0.64 | -1.86 -1.46 -0.34 |
| Cl24 | 3.24 -2.68 -0.89 | 0.28 -0.50 -0.02 | -0.74 2.48 0.51 | -0.91 2.37 -0.20 | -1.53 0.39 0.71 | -1.73 4.21 -0.39 |
| Xe1 | 0.80 -0.56 -3.03 | -0.32 -1.35 0.43 | 0.83 1.57 0.39 | 0.46 0.32 0.43 | -2.87 -0.14 1.06 | -0.86 2.39 0.31 |
| Xe2 | -1.12 2.25 1.86 | -0.33 -0.61 0.53 | 0.29 -0.72 -0.41 | 0.22 0.07 -0.16 | 0.70 -0.74 0.02 | 1.26 -0.47 -1.12 |
| Xe3 | -1.75 3.63 0.41 | -0.35 0.31 -0.65 | -0.28 -0.42 0.27 | 0.56 -0.86 0.18 | 0.29 0.29 -0.28 | 1.74 -2.17 0.56 |
| Xe4 | 2.84 -1.14 1.85 | 0.43 0.49 -0.04 | -0.69 -0.86 -0.10 | 0.48 0.22 -1.56 | -0.78 0.08 0.00 | -0.76 0.23 -0.25 |
| Xe5 | -0.27 0.12 -0.67 | -0.24 -1.18 -0.35 | 0.68 0.59 -0.55 | 1.05 0.17 0.00 | -0.69 -0.19 0.68 | 0.26 2.26 0.92 |
| Xe6 | -1.00 -0.81 -1.25 | -0.62 -0.76 -0.05 | 0.29 0.05 2.12 | 0.32 -0.78 -0.77 | 0.53 0.68 1.39 | 0.86 -1.57 -1.37 |
| Xe7 | 1.73 1.08 -1.67 | -0.22 -0.11 0.37 | 1.49 -0.09 -0.29 | 0.57 -0.57 0.24 | -1.24 0.16 1.09 | 0.38 0.34 -0.74 |
| Xe8 | -2.35 -2.99 0.41 | -0.15 -0.92 0.50 | -0.09 0.81 -0.28 | -0.01 0.00 -0.09 | 2.63 1.96 0.11 | 1.19 -1.34 -1.38 |
| Xe9 | -1.70 0.01 4.19 | 0.01 -0.06 -0.09 | 0.34 0.01 -2.35 | -0.62 0.64 -0.05 | 3.72 -0.13 -2.06 | 1.31 0.93 -0.99 |
| Xe10 | 0.43 -1.23 2.92 | 1.14 0.38 -0.01 | -1.88 -0.59 -1.26 | 0.74 -0.05 0.52 | -0.21 0.01 -2.13 | -1.39 0.77 0.57 |

They add this to e, in C/m²:

```
 0.024   0.011   0.004  -0.013   0.000  -0.025
-0.014  -0.003  -0.010  -0.002   0.000   0.009
 0.013  -0.004  -0.006  -0.001  -0.001  -0.002
```

So the whole tensor is:

```
 0.025   0.005   0.005  -0.014   0.001  -0.029
-0.012  -0.003  -0.010   0.001  -0.006   0.007
 0.012  -0.003  -0.009  -0.004   0.003  -0.004
```

Its largest entry has a size of 0.03 ± 0.01 C/m². None of the tests changes it in these digits. With the field's response in HSE06 instead it is 0.03 C/m², which the error bar leaves out.

The same shifts lower the elastic constants by ΛᵀΦ⁻¹Λ/V, from a mean of 31.4 GPa for C₁₁, C₂₂ and C₃₃ with the atoms held to 9.3. At zero field, in GPa, they are:

```
11.2   6.0   5.0  -0.7   0.8   0.8
 6.0   8.4   4.7  -0.3  -0.8   0.6
 5.0   4.7   8.4   0.1  -0.3  -0.1
-0.7  -0.3   0.1   3.3   0.5  -1.6
 0.8  -0.8  -0.3   0.5   3.0  -0.9
 0.8   0.6  -0.1  -1.6  -0.9   3.6
```

The response to a stress is d = e C⁻¹, in pC/N:

```
  3.89   -0.99   -1.25   -9.94   -3.37  -14.14
 -0.95    0.70   -1.02    1.54   -1.11    2.43
  2.72   -1.08   -2.10   -1.74   -0.77   -2.48
```

Over all directions, the largest longitudinal coefficient, the charge on two faces for a force across them, is 8.9 ± 0.3 pC/N, along (0.84, -0.50, 0.19). Worked out again, it changes by 0.21 with every frequency raised by 0.01%, as the tests moved the first frozen mode, with its noise added in quadrature; by 0.01 with the Born charges raised by the program's estimate of their error. In quadrature those give 0.21. With the field's response in HSE06 instead it is 8.0 pC/N, which the error bar leaves out. The strained cells' mesh, cutoff and step weren't tested, and aren't in these error bars. In Kelvin's form, which doubles the shear constants, the lowest eigenvalue of the elastic constants is 2.7 GPa.

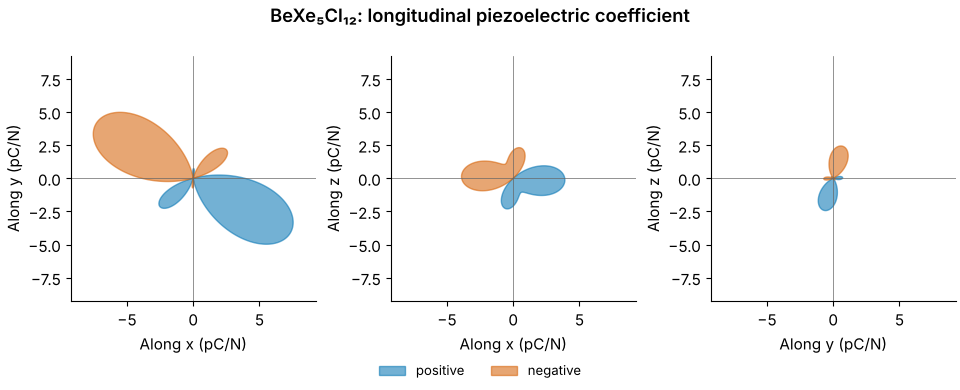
The longitudinal piezoelectric coefficient of polymorph S42 of BeXe5Cl12 in the three Cartesian planes. The distance from the centre is its size along that direction, and the colour its sign. A plane that looks empty has almost none.

## Polarisation

The point group 1 is polar. A polarisation has a meaning only against a non-polar reference, and no centrosymmetric arrangement was found in this cell, so none is given.

## Second harmonics

Third-order perturbation theory in r²SCAN gives the electrons' static second-order susceptibility, half of which is the second-harmonic tensor. In pm/V, with the harmonic's polarisation as rows and the pump's pairs xx, yy, zz, yz, xz and xy as columns, it returned the susceptibility:

```
-0.7481   1.5277  -1.6535   0.5852   1.7104  -0.8793
-0.8793  -1.5147  -0.1160   0.1498   0.5852   1.5277
 1.7104   0.1498   2.5229  -0.1160  -1.6535   0.5852
```

Halved and averaged over the symmetry, that is:

```
-0.374   0.764  -0.827   0.293   0.855  -0.440
-0.440  -0.757  -0.058   0.075   0.293   0.764
 0.855   0.075   1.261  -0.058  -0.827   0.293
```

The largest static second-harmonic coefficient is d₃₃ = 1.2615 ± 0.0007 pm/V, and the root mean square for a powder is 1.24. That error bar is the program's own estimate, and leaves out the cutoff and the relaxation's tolerance, which can matter more. These are the limits at long wavelength. The indices' dispersion, which decides whether the phases can be matched, isn't included.

The error bars are numerical, and rounded up. They leave out the functional's own error, which is usually the larger, and all effects of temperature.

These are this log's own runs. The modes and the unstrained crystal's tensors are from those of the earlier logs, whose wall times name their builds.

```
Our DFT code, r²SCAN+rVV10, the stress and forces of a strained cell: 36 atoms (P1 at rest), 5×2×2 k-points, 500 eV, 19 s (median of 12 runs) on one NVIDIA H100 GPU
```

## Limits

All values are at 0 K, for a single domain.
